# Powder patterns and thermal motion: Np5Ge4F28, polymorph S4

DFT here is VASP in r²SCAN+rVV10.

The nominal charges in Np5Ge4F28 are Np +4, Ge +2 and F -1.

The potential here is PET-OMat (pet-omat-s v1.0.0), an open one that learned PBE and covers these elements. It has no spin–orbit coupling, and no bar covers that. Np is given a mass of 237.05, and the heat and damage of radioactive decay are left out.

A powder pattern is how a laboratory would recognise the phase. The lines' places follow from the cell by Bragg's law, λ = 2d sin θ, and their strengths from the structure factor F = Σ f·exp(−2π² g·U·g)·exp(2πi g·r), summed over the atoms. Here g is the reciprocal vector of length 1/d, r an atom's place, U its tensor of mean square displacements, and f its scattering strength. For X-rays f starts at the atomic number and falls with sin θ/λ, and for neutrons it's a fixed length, which doesn't grow with the atomic number. Both come from standard tables for neutral, natural atoms. The wavelength is set to λ = 1.5406 Å (copper Kα₁) throughout.

Polymorph S4 is an ensemble of orderings. Patterns were simulated for ordering F3-1 (P1, 37 atoms) and ordering F3-2 (P1, 37 atoms), which stand for 89% and 11% of its weight at 300 K, each for itself and for any uncalculated orderings that are assigned to it. The drawn pattern is their sum with those weights. Each is a periodic ordering, so disorder within a crystal isn't included.

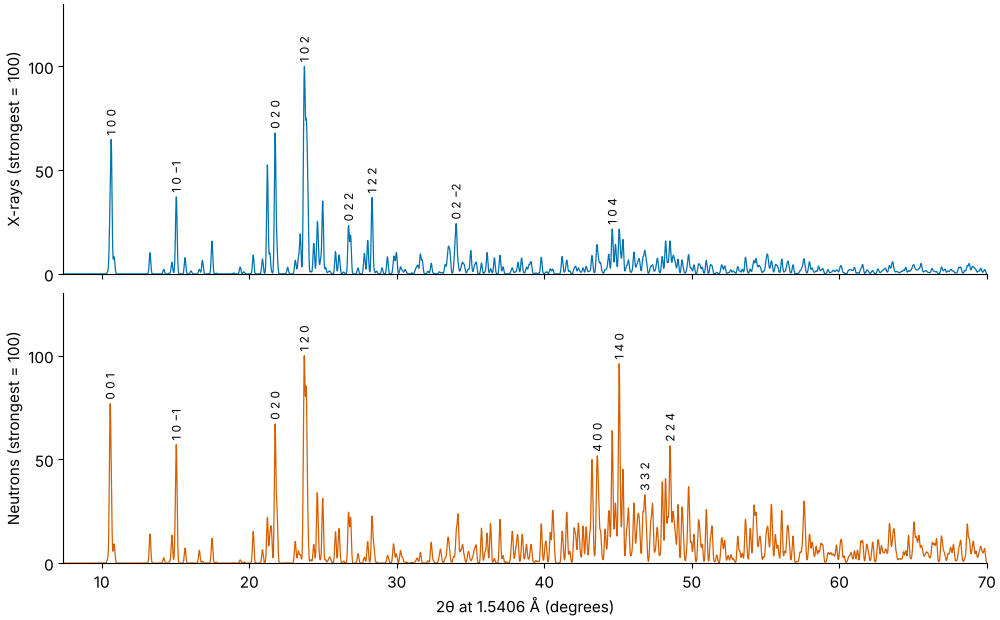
The calculated powder pattern of ordering F3-1 and ordering F3-2, added by their weights as separate crystallites, for X-rays (top) and neutrons (bottom). Lines are given a full width of 0.12°, and some strong peaks are labelled, in the conventional cell of ordering F3-1, by the reflection that adds the most at their top. Every ordering is drawn in its static cell, since not all have an expansion.

## Ordering F3-1

DFT's static cell, in P1, has a = 8.314, b = 8.408 and c = 8.599 Å, with α = 76.6°, β = 88.9° and γ = 86.5°. No thermal expansion could be calculated for it, so that cell is used, and a warm sample's lines would shift.

### Thermal motion

An atom of mass m has U = Σ E·e·e*/(m·ω²), averaged over the mesh's wave vectors and summed over the branches, where E is a mode's energy with its zero-point part and e the atom's part of its eigenvector. These come from PET-OMat's harmonic phonons, on a mesh of 8×8×8. A finite mesh misses a little of the longest waves' motion. At 300 K the distinct sites have the following, in Å², with B = 8π²U for the mean.

| Element and Wyckoff letter | x | y | z | Least U | Middle | Greatest | Mean U | B |
| --- | --- | --- | --- | --- | --- | --- | --- | --- |
| F a | 0.6921 | 0.7346 | 0.8496 | 0.0127 | 0.0298 | 0.0320 | 0.0248 | 1.96 |
| F a | 0.1375 | 0.5567 | 0.0792 | 0.0133 | 0.0367 | 0.0503 | 0.0334 | 2.64 |
| F a | 0.9915 | 0.6665 | 0.7758 | 0.0127 | 0.0223 | 0.0258 | 0.0203 | 1.60 |
| F a | 0.6835 | 0.6940 | 0.1932 | 0.0209 | 0.0235 | 0.0369 | 0.0271 | 2.14 |
| F a | 0.0127 | 0.1951 | 0.9536 | 0.0109 | 0.0172 | 0.0339 | 0.0207 | 1.63 |
| F a | 0.4800 | 0.5181 | 0.9662 | 0.0204 | 0.0357 | 0.0649 | 0.0403 | 3.18 |
| F a | 0.7877 | 0.1613 | 0.5840 | 0.0224 | 0.0394 | 0.0611 | 0.0410 | 3.23 |
| F a | 0.2585 | 0.2786 | 0.4141 | 0.0229 | 0.0415 | 0.0631 | 0.0425 | 3.36 |
| F a | 0.9413 | 0.1741 | 0.2604 | 0.0124 | 0.0267 | 0.0399 | 0.0263 | 2.08 |
| F a | 0.1783 | 0.0889 | 0.7032 | 0.0134 | 0.0239 | 0.0628 | 0.0334 | 2.63 |
| F a | 0.4973 | 0.0715 | 0.7377 | 0.0289 | 0.0474 | 0.1057 | 0.0607 | 4.79 |
| F a | 0.5826 | 0.2926 | 0.2236 | 0.0144 | 0.0232 | 0.0489 | 0.0288 | 2.28 |
| F a | 0.0105 | 0.3980 | 0.6486 | 0.0123 | 0.0148 | 0.0651 | 0.0307 | 2.43 |
| F a | 0.9462 | 0.4674 | 0.3591 | 0.0116 | 0.0151 | 0.0830 | 0.0366 | 2.89 |
| F a | 0.3510 | 0.3226 | 0.7822 | 0.0166 | 0.0268 | 0.0667 | 0.0367 | 2.90 |
| F a | 0.8229 | 0.4524 | 0.0378 | 0.0096 | 0.0317 | 0.0359 | 0.0257 | 2.03 |
| F a | 0.1025 | 0.8785 | 0.9461 | 0.0096 | 0.0219 | 0.0382 | 0.0232 | 1.84 |
| F a | 0.0202 | 0.9273 | 0.5120 | 0.0110 | 0.0252 | 0.0480 | 0.0281 | 2.22 |
| F a | 0.9824 | 0.7727 | 0.2537 | 0.0132 | 0.0188 | 0.0320 | 0.0213 | 1.68 |
| F a | 0.2472 | 0.9601 | 0.1929 | 0.0165 | 0.0365 | 0.0635 | 0.0388 | 3.07 |
| F a | 0.8041 | 0.9584 | 0.9868 | 0.0093 | 0.0185 | 0.0334 | 0.0204 | 1.61 |
| F a | 0.4131 | 0.8217 | 0.9723 | 0.0128 | 0.0283 | 0.0739 | 0.0384 | 3.03 |
| F a | 0.7275 | 0.6927 | 0.5010 | 0.0216 | 0.0260 | 0.0375 | 0.0284 | 2.24 |
| F a | 0.2466 | 0.6311 | 0.5089 | 0.0250 | 0.0472 | 0.0611 | 0.0445 | 3.51 |
| F a | 0.6733 | 0.3010 | 0.8152 | 0.0158 | 0.0220 | 0.0554 | 0.0311 | 2.45 |
| F a | 0.2904 | 0.2855 | 0.1043 | 0.0119 | 0.0200 | 0.0410 | 0.0243 | 1.92 |
| F a | 0.5257 | 0.0857 | 0.0432 | 0.0103 | 0.0220 | 0.0411 | 0.0245 | 1.93 |
| F a | 0.7106 | 0.9720 | 0.2914 | 0.0192 | 0.0260 | 0.0432 | 0.0295 | 2.33 |
| Ge a | 0.4751 | 0.7200 | 0.8080 | 0.0115 | 0.0249 | 0.0438 | 0.0267 | 2.11 |
| Ge a | 0.5686 | 0.8028 | 0.3319 | 0.0162 | 0.0245 | 0.0258 | 0.0222 | 1.75 |
| Ge a | 0.5307 | 0.2860 | 0.6401 | 0.0150 | 0.0184 | 0.0475 | 0.0270 | 2.13 |
| Ge a | 0.3811 | 0.4443 | 0.1907 | 0.0103 | 0.0299 | 0.0518 | 0.0307 | 2.42 |
| Np a | 0.9199 | 0.7018 | 0.0241 | 0.0063 | 0.0093 | 0.0118 | 0.0091 | 0.72 |
| Np a | 0.2736 | 0.0860 | 0.9573 | 0.0073 | 0.0103 | 0.0150 | 0.0109 | 0.86 |
| Np a | 0.7663 | 0.1931 | 0.0652 | 0.0069 | 0.0075 | 0.0158 | 0.0101 | 0.80 |
| Np a | 0.0231 | 0.2106 | 0.4982 | 0.0084 | 0.0126 | 0.0198 | 0.0136 | 1.07 |
| Np a | 0.0004 | 0.6669 | 0.5166 | 0.0078 | 0.0115 | 0.0223 | 0.0139 | 1.10 |

| T (K) | Mean U of F | Mean U of Ge | Mean U of Np |
| --- | --- | --- | --- |
| 0 | 0.0058 | 0.0028 | 0.0010 |
| 100 | 0.0121 | 0.0093 | 0.0040 |
| 200 | 0.0215 | 0.0179 | 0.0077 |
| 300 | 0.0315 | 0.0266 | 0.0115 |
| 400 | 0.0416 | 0.0354 | 0.0153 |
| 600 | 0.0619 | 0.0530 | 0.0229 |
| 900 | 0.0926 | 0.0794 | 0.0344 |

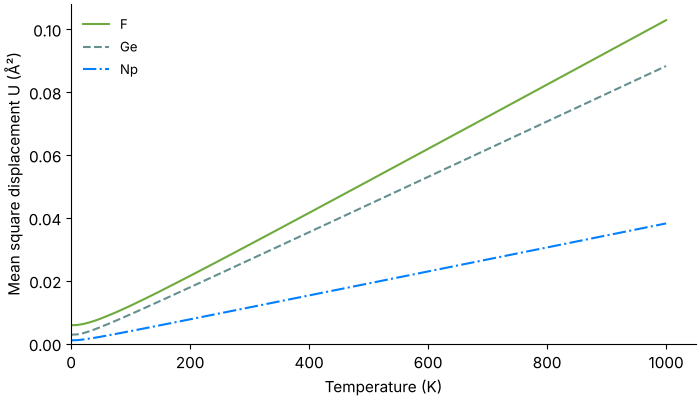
The harmonic mean square displacement along one direction in ordering F3-1, averaged over directions and over each element's atoms. What remains at 0 K is zero-point motion.

### The strongest X-ray line, worked through

For 0 2 0, d = 4.0822 Å, so 2θ = 21.75° and sin θ/λ = 0.1225 per Å. Each element's sum is over its atoms in the calculated cell of 37, and holds their phases and thermal factors.

| Element | f (electrons) | Sum, real part | Imaginary part |
| --- | --- | --- | --- |
| F | 7.99 | −1.739 | 0.300 |
| Ge | 28.63 | −1.784 | −1.289 |
| Np | 85.13 | −2.467 | 3.411 |

Adding f times each sum gives |F| = 375.6 electrons. The line's strength is |F|² times the number of equivalent reflections, 2, times the Lorentz and polarisation factor (1 + cos²2θ)/(sin²θ·cos θ) = 53.3. Neutrons have the same form without the factor 1 + cos²2θ.

### Lines

From 2θ = 3.1° to 70°, 452 distinct reflections reach 1% of the strongest for X-rays or for neutrons. These are the 150 strongest. Reflections that overlap are listed apart.

| h k l | d (Å) | 2θ (°) | Equivalents | X-ray F (electrons) | X-ray strength (strongest = 100) | Neutron F (fm) | Neutron strength (strongest = 100) |
| --- | --- | --- | --- | --- | --- | --- | --- |
| 0 0 1 | 8.3633 | 10.57 | 2 | 103.9 | 33.4 | 28.9 | 97.0 |
| 1 0 0 | 8.2990 | 10.65 | 2 | 168.2 | 86.3 | 16.5 | 31.1 |
| 0 1 0 | 8.1644 | 10.83 | 2 | 59.4 | 10.4 | 9.9 | 10.9 |
| 0 1 1 | 6.6646 | 13.27 | 2 | 88.8 | 15.4 | 16.3 | 19.8 |
| 1 1 0 | 5.9971 | 14.76 | 2 | 73.0 | 8.4 | 17.7 | 18.9 |
| 1 0 1 | 5.9046 | 14.99 | 2 | 50.0 | 3.8 | 15.6 | 14.2 |
| 1 0 −1 | 5.8773 | 15.06 | 2 | 183.0 | 50.6 | 34.9 | 70.3 |
| 1 −1 0 | 5.6579 | 15.65 | 2 | 91.7 | 11.7 | 13.8 | 10.2 |
| −1 1 1 | 5.0712 | 17.47 | 2 | 143.1 | 22.8 | 18.2 | 14.2 |
| 1 −1 1 | 4.3774 | 20.27 | 2 | 128.7 | 13.6 | 25.8 | 21.4 |
| 0 0 2 | 4.1817 | 21.23 | 2 | 324.7 | 78.6 | 32.3 | 30.8 |
| 2 0 0 | 4.1495 | 21.40 | 2 | 141.0 | 14.6 | 24.1 | 16.9 |
| 0 1 2 | 4.1303 | 21.50 | 2 | 43.3 | 1.4 | 27.8 | 22.2 |
| 0 2 0 | 4.0822 | 21.75 | 2 | 375.6 | 100.0 | 57.3 | 92.4 |
| 0 2 1 | 4.0577 | 21.89 | 2 | 115.2 | 9.3 | 32.3 | 29.0 |
| 2 1 0 | 3.7892 | 23.46 | 2 | 216.9 | 28.5 | 14.5 | 5.1 |
| 1 2 0 | 3.7505 | 23.70 | 2 | 345.3 | 70.7 | 50.3 | 60.3 |
| 1 1 2 | 3.7488 | 23.71 | 2 | 119.9 | 8.5 | 36.8 | 32.2 |
| 1 0 2 | 3.7414 | 23.76 | 2 | 371.9 | 81.5 | 47.9 | 54.5 |
| 1 0 −2 | 3.7274 | 23.85 | 2 | 202.2 | 23.9 | 43.7 | 45.0 |
| 2 0 1 | 3.7240 | 23.88 | 2 | 324.4 | 61.4 | 46.5 | 50.8 |
| 2 0 −1 | 3.7103 | 23.97 | 2 | 304.8 | 53.8 | 31.3 | 22.9 |
| −1 1 2 | 3.6485 | 24.38 | 2 | 194.2 | 21.1 | 22.5 | 11.4 |
| 2 −1 0 | 3.6152 | 24.61 | 2 | 228.5 | 28.6 | 43.3 | 41.6 |
| 2 1 1 | 3.6063 | 24.67 | 2 | 167.9 | 15.4 | 22.1 | 10.8 |
| −1 2 1 | 3.5618 | 24.98 | 2 | 302.7 | 48.7 | 42.4 | 38.6 |
| −2 1 1 | 3.4443 | 25.85 | 2 | 181.2 | 16.2 | 32.5 | 21.3 |
| 0 1 −2 | 3.4148 | 26.07 | 2 | 145.6 | 10.3 | 32.7 | 21.3 |
| 0 2 2 | 3.3323 | 26.73 | 2 | 272.8 | 34.2 | 42.2 | 33.7 |
| 2 1 −1 | 3.3151 | 26.87 | 2 | 243.2 | 26.9 | 39.9 | 29.9 |
| 2 −1 1 | 3.2054 | 27.81 | 2 | 178.2 | 13.4 | 14.6 | 3.7 |
| 1 1 −2 | 3.1810 | 28.03 | 2 | 227.0 | 21.4 | 28.5 | 14.0 |
| 1 2 2 | 3.1485 | 28.32 | 2 | 368.1 | 55.1 | 42.9 | 31.2 |
| 1 −1 2 | 3.1353 | 28.44 | 2 | 81.1 | 2.7 | 26.0 | 11.4 |
| −1 2 2 | 3.0390 | 29.37 | 2 | 181.8 | 12.5 | 16.6 | 4.4 |
| 2 2 0 | 2.9986 | 29.77 | 2 | 112.6 | 4.6 | 26.9 | 11.1 |
| 2 1 2 | 2.9784 | 29.98 | 2 | 206.5 | 15.4 | 20.3 | 6.3 |
| 2 −2 0 | 2.8289 | 31.60 | 2 | 206.8 | 13.8 | 22.8 | 7.2 |
| 3 0 0 | 2.7663 | 32.34 | 2 | 156.6 | 7.5 | 31.3 | 12.9 |
| −1 1 3 | 2.6730 | 33.50 | 2 | 218.0 | 13.5 | 31.1 | 12.0 |
| 1 0 −3 | 2.6390 | 33.94 | 2 | 211.1 | 12.3 | 7.7 | 0.7 |
| 0 2 −2 | 2.6322 | 34.03 | 2 | 316.4 | 27.4 | 29.4 | 10.4 |
| 3 0 −1 | 2.6228 | 34.16 | 2 | 154.4 | 6.5 | 51.1 | 31.2 |
| 2 −2 1 | 2.5603 | 35.02 | 2 | 253.0 | 16.5 | 9.8 | 1.1 |
| −3 1 1 | 2.5099 | 35.75 | 2 | 159.0 | 6.2 | 44.0 | 21.2 |
| 1 −2 2 | 2.4844 | 36.13 | 2 | 243.9 | 14.3 | 42.8 | 19.8 |
| 0 1 −3 | 2.4691 | 36.36 | 2 | 114.3 | 3.1 | 50.0 | 26.6 |
| −1 2 3 | 2.4520 | 36.62 | 2 | 222.6 | 11.6 | 17.1 | 3.1 |
| 0 3 −1 | 2.4277 | 37.00 | 2 | 241.6 | 13.3 | 53.2 | 29.2 |
| 1 1 −3 | 2.3754 | 37.84 | 2 | 116.0 | 2.9 | 42.3 | 17.7 |
| 3 1 2 | 2.3354 | 38.52 | 2 | 105.1 | 2.3 | 39.4 | 14.9 |
| −3 1 2 | 2.2631 | 39.80 | 2 | 238.4 | 11.0 | 44.1 | 17.6 |
| 2 2 3 | 2.2452 | 40.13 | 2 | 31.7 | 0.2 | 34.8 | 10.8 |
| 3 −2 0 | 2.2306 | 40.40 | 2 | 139.4 | 3.6 | 48.0 | 20.2 |
| 0 3 3 | 2.2215 | 40.58 | 2 | 83.9 | 1.3 | 55.4 | 26.8 |
| 2 −3 0 | 2.2173 | 40.66 | 2 | 2.6 | 0.0 | 36.6 | 11.6 |
| 1 3 3 | 2.1739 | 41.51 | 2 | 189.1 | 6.3 | 53.9 | 24.4 |
| 3 1 −2 | 2.1714 | 41.56 | 2 | 165.4 | 4.8 | 41.2 | 14.2 |
| 0 1 4 | 2.1486 | 42.02 | 2 | 144.1 | 3.6 | 51.9 | 22.1 |
| 2 3 −1 | 2.1432 | 42.13 | 2 | 173.8 | 5.2 | 46.2 | 17.5 |
| 2 1 −3 | 2.1346 | 42.31 | 2 | 158.2 | 4.2 | 53.6 | 23.3 |
| −1 3 3 | 2.1190 | 42.63 | 2 | 158.4 | 4.2 | 55.9 | 25.0 |
| 2 −1 3 | 2.1094 | 42.84 | 2 | 165.8 | 4.5 | 52.0 | 21.5 |
| 0 4 1 | 2.0980 | 43.08 | 2 | 92.9 | 1.4 | 47.7 | 17.9 |
| 3 −2 1 | 2.0922 | 43.21 | 2 | 113.6 | 2.1 | 55.5 | 24.0 |
| 0 0 4 | 2.0908 | 43.24 | 2 | 252.9 | 10.3 | 64.1 | 32.0 |
| 1 1 4 | 2.0902 | 43.25 | 2 | 41.4 | 0.3 | 36.9 | 10.6 |
| 0 2 −3 | 2.0879 | 43.30 | 2 | 96.2 | 1.5 | 42.7 | 14.2 |
| −3 2 2 | 2.0769 | 43.54 | 2 | 241.8 | 9.3 | 49.7 | 19.1 |
| 4 0 0 | 2.0747 | 43.59 | 2 | 278.5 | 12.3 | 76.2 | 44.7 |
| 0 3 −2 | 2.0721 | 43.65 | 2 | 64.1 | 0.6 | 43.0 | 14.2 |
| −1 1 4 | 2.0700 | 43.69 | 2 | 217.4 | 7.4 | 61.1 | 28.6 |
| 1 4 1 | 2.0641 | 43.82 | 2 | 161.8 | 4.1 | 44.6 | 15.1 |
| 2 −3 1 | 2.0507 | 44.13 | 2 | 118.4 | 2.2 | 52.3 | 20.6 |
| 0 4 0 | 2.0411 | 44.34 | 2 | 216.2 | 7.1 | 45.8 | 15.7 |
| 4 1 0 | 2.0393 | 44.38 | 2 | 219.0 | 7.3 | 42.1 | 13.2 |
| 1 2 −3 | 2.0375 | 44.43 | 2 | 94.6 | 1.4 | 44.7 | 14.8 |
| 1 3 −2 | 2.0305 | 44.59 | 2 | 129.8 | 2.5 | 58.3 | 25.1 |
| 1 0 4 | 2.0297 | 44.61 | 2 | 399.1 | 24.0 | 82.3 | 50.0 |
| 0 4 2 | 2.0288 | 44.63 | 2 | 191.7 | 5.5 | 42.7 | 13.5 |
| 1 2 4 | 2.0202 | 44.83 | 2 | 346.0 | 17.8 | 64.2 | 30.2 |
| 4 1 1 | 2.0104 | 45.06 | 2 | 219.5 | 7.1 | 56.9 | 23.5 |
| 1 4 0 | 2.0093 | 45.08 | 2 | 360.8 | 19.1 | 117.5 | 100.0 |
| −1 4 1 | 2.0052 | 45.18 | 2 | 263.6 | 10.2 | 49.4 | 17.7 |
| 3 3 0 | 1.9990 | 45.33 | 2 | 232.9 | 7.9 | 49.3 | 17.4 |
| 1 4 2 | 1.9987 | 45.34 | 2 | 305.5 | 13.5 | 67.0 | 32.3 |
| −1 2 4 | 1.9882 | 45.59 | 2 | 175.2 | 4.4 | 51.7 | 19.0 |
| 4 −1 0 | 1.9835 | 45.70 | 2 | 258.1 | 9.5 | 70.1 | 34.8 |
| 3 0 3 | 1.9682 | 46.08 | 2 | 328.3 | 15.1 | 74.7 | 39.0 |
| 3 0 −3 | 1.9591 | 46.31 | 2 | 118.7 | 1.9 | 53.5 | 19.8 |
| 1 −4 0 | 1.9558 | 46.39 | 2 | 223.6 | 6.9 | 57.0 | 22.4 |
| −4 1 1 | 1.9528 | 46.46 | 2 | 181.7 | 4.5 | 46.0 | 14.6 |
| −1 4 2 | 1.9440 | 46.69 | 2 | 266.0 | 9.6 | 59.8 | 24.4 |
| 3 3 2 | 1.9392 | 46.81 | 2 | 311.5 | 13.1 | 70.3 | 33.5 |
| 3 2 3 | 1.9348 | 46.92 | 2 | 242.4 | 7.9 | 53.6 | 19.4 |
| 2 4 1 | 1.9200 | 47.31 | 2 | 108.2 | 1.5 | 42.3 | 11.9 |
| −2 3 3 | 1.9181 | 47.36 | 2 | 194.9 | 5.0 | 66.4 | 29.3 |
| 4 −1 1 | 1.9079 | 47.63 | 2 | 220.7 | 6.3 | 49.1 | 15.9 |
| −3 3 1 | 1.9052 | 47.70 | 2 | 234.8 | 7.1 | 43.5 | 12.5 |
| 4 2 0 | 1.8946 | 47.98 | 2 | 226.9 | 6.6 | 51.2 | 17.0 |
| 4 2 1 | 1.8940 | 48.00 | 2 | 173.3 | 3.8 | 61.8 | 24.9 |
| −2 1 4 | 1.8925 | 48.04 | 2 | 163.3 | 3.4 | 53.3 | 18.4 |
| 2 3 −2 | 1.8857 | 48.22 | 2 | 310.0 | 12.1 | 74.2 | 35.5 |
| 2 2 −3 | 1.8851 | 48.24 | 2 | 236.6 | 7.1 | 40.4 | 10.5 |
| 4 1 2 | 1.8798 | 48.38 | 2 | 194.1 | 4.7 | 60.9 | 23.8 |
| 3 −2 2 | 1.8748 | 48.52 | 2 | 202.8 | 5.1 | 54.4 | 18.9 |
| 2 2 4 | 1.8744 | 48.53 | 2 | 303.9 | 11.5 | 79.9 | 40.8 |
| 2 4 2 | 1.8674 | 48.72 | 2 | 230.1 | 6.5 | 46.5 | 13.7 |
| 0 4 3 | 1.8657 | 48.77 | 2 | 213.4 | 5.6 | 45.9 | 13.4 |
| 4 0 −2 | 1.8551 | 49.07 | 2 | 192.1 | 4.5 | 57.6 | 20.8 |
| 2 −2 3 | 1.8457 | 49.33 | 2 | 280.8 | 9.4 | 73.1 | 33.2 |
| 1 4 3 | 1.8426 | 49.42 | 2 | 145.2 | 2.5 | 51.9 | 16.7 |
| −3 3 2 | 1.8305 | 49.77 | 2 | 275.9 | 8.9 | 74.7 | 34.2 |
| −4 1 2 | 1.8292 | 49.81 | 2 | 147.9 | 2.6 | 44.4 | 12.1 |
| −1 3 4 | 1.8180 | 50.14 | 2 | 136.5 | 2.2 | 47.0 | 13.4 |
| 4 −2 0 | 1.8076 | 50.45 | 2 | 217.7 | 5.4 | 62.5 | 23.4 |
| 4 2 −1 | 1.8048 | 50.53 | 2 | 127.4 | 1.8 | 41.7 | 10.4 |
| −1 4 3 | 1.7987 | 50.71 | 2 | 196.0 | 4.3 | 43.4 | 11.2 |
| 4 1 −2 | 1.7895 | 50.99 | 2 | 245.1 | 6.7 | 72.5 | 30.9 |
| 3 −3 1 | 1.7806 | 51.27 | 2 | 193.8 | 4.1 | 42.3 | 10.4 |
| 3 3 3 | 1.7771 | 51.37 | 2 | 219.5 | 5.3 | 63.8 | 23.7 |
| 4 −1 2 | 1.7572 | 52.00 | 2 | 218.8 | 5.1 | 46.3 | 12.2 |
| 2 1 −4 | 1.7498 | 52.24 | 2 | 208.0 | 4.5 | 46.3 | 12.1 |
| 3 4 1 | 1.7230 | 53.11 | 2 | 224.9 | 5.1 | 56.9 | 17.8 |
| 0 2 −4 | 1.7074 | 53.64 | 2 | 310.6 | 9.6 | 65.4 | 23.2 |
| 4 3 0 | 1.6983 | 53.95 | 2 | 156.5 | 2.4 | 48.2 | 12.5 |
| 4 1 3 | 1.6972 | 53.98 | 2 | 114.5 | 1.3 | 48.5 | 12.6 |
| 0 2 5 | 1.6913 | 54.19 | 2 | 202.5 | 4.0 | 51.1 | 13.9 |
| 3 4 0 | 1.6901 | 54.23 | 2 | 125.7 | 1.5 | 54.9 | 16.0 |
| −2 3 4 | 1.6860 | 54.37 | 2 | 225.0 | 4.9 | 61.5 | 20.0 |
| 4 2 −2 | 1.6575 | 55.39 | 2 | 223.6 | 4.6 | 57.0 | 16.7 |
| −4 1 3 | 1.6572 | 55.40 | 2 | 114.1 | 1.2 | 51.1 | 13.4 |
| 4 2 3 | 1.6553 | 55.46 | 2 | 178.2 | 2.9 | 46.8 | 11.2 |
| 1 4 4 | 1.6499 | 55.66 | 2 | 234.8 | 5.0 | 59.2 | 17.9 |
| 1 0 −5 | 1.6382 | 56.10 | 2 | 261.8 | 6.1 | 68.8 | 23.9 |
| 1 −4 2 | 1.6382 | 56.10 | 2 | 211.2 | 4.0 | 46.7 | 11.0 |
| −3 2 4 | 1.6285 | 56.46 | 2 | 217.4 | 4.2 | 55.6 | 15.4 |
| 5 0 −1 | 1.6266 | 56.53 | 2 | 264.0 | 6.1 | 53.9 | 14.5 |
| 4 3 −1 | 1.6181 | 56.85 | 2 | 196.2 | 3.3 | 47.8 | 11.3 |
| 3 −4 0 | 1.5986 | 57.61 | 2 | 193.1 | 3.1 | 52.0 | 13.1 |
| 2 −3 3 | 1.5965 | 57.70 | 2 | 133.5 | 1.5 | 46.5 | 10.4 |
| 5 0 2 | 1.5452 | 59.80 | 2 | 153.9 | 1.8 | 48.3 | 10.6 |
| 0 5 −1 | 1.5371 | 60.15 | 2 | 180.7 | 2.5 | 48.6 | 10.7 |
| −5 2 1 | 1.5049 | 61.58 | 2 | 265.8 | 5.1 | 49.1 | 10.5 |
| 5 3 1 | 1.4656 | 63.41 | 2 | 225.8 | 3.5 | 64.4 | 17.4 |
| 3 −3 3 | 1.4591 | 63.73 | 2 | 130.7 | 1.1 | 63.0 | 16.5 |
| 3 −2 4 | 1.4398 | 64.69 | 2 | 175.8 | 2.0 | 67.0 | 18.3 |
| −4 4 1 | 1.4322 | 65.07 | 2 | 183.7 | 2.2 | 53.0 | 11.3 |
| 2 5 4 | 1.4031 | 66.60 | 2 | 92.1 | 0.5 | 55.7 | 12.1 |
| 6 0 1 | 1.3656 | 68.67 | 2 | 306.7 | 5.4 | 78.4 | 23.0 |

## Ordering F3-2

DFT's static cell, in P1, has a = 8.188, b = 8.466 and c = 8.498 Å, with α = 91.6°, β = 90.3° and γ = 97.0°. The thermal strain comes from PET-OMat's phonons in twelve strained cells. To first order it is the elastic compliance times Σ E·γ/V, where E is a mode's energy with its zero-point part, γ its Grüneisen tensor and V the volume. At 300 K that gives 1.04%, 0.81% and 0.02% along a, b and c. The cell then has a = 8.278, b = 8.535 and c = 8.504 Å, with α = 91.3°, β = 92.2° and γ = 97.4°, which is 1.8% larger in volume. The fractional coordinates are left as DFT's.

### Thermal motion

An atom of mass m has U = Σ E·e·e*/(m·ω²), averaged over the mesh's wave vectors and summed over the branches, where E is a mode's energy with its zero-point part and e the atom's part of its eigenvector. These come from PET-OMat's harmonic phonons, on a mesh of 8×8×8. A finite mesh misses a little of the longest waves' motion. At 300 K the distinct sites have the following, in Å², with B = 8π²U for the mean.

| Element and Wyckoff letter | x | y | z | Least U | Middle | Greatest | Mean U | B |
| --- | --- | --- | --- | --- | --- | --- | --- | --- |
| F a | 0.3078 | 0.6482 | 0.8794 | 0.0123 | 0.0411 | 0.0651 | 0.0395 | 3.12 |
| F a | 0.4511 | 0.1152 | 0.9775 | 0.0152 | 0.0286 | 0.0433 | 0.0290 | 2.29 |
| F a | 0.2762 | 0.9491 | 0.7481 | 0.0123 | 0.0299 | 0.0455 | 0.0292 | 2.31 |
| F a | 0.2057 | 0.6979 | 0.1883 | 0.0146 | 0.0247 | 0.0786 | 0.0393 | 3.10 |
| F a | 0.7819 | 0.9864 | 0.9977 | 0.0116 | 0.0234 | 0.0246 | 0.0199 | 1.57 |
| F a | 0.4795 | 0.4067 | 0.8824 | 0.0156 | 0.0292 | 0.0747 | 0.0398 | 3.15 |
| F a | 0.9048 | 0.8552 | 0.5906 | 0.0095 | 0.0322 | 0.0510 | 0.0309 | 2.44 |
| F a | 0.8232 | 0.3440 | 0.5189 | 0.0113 | 0.0216 | 0.0558 | 0.0296 | 2.33 |
| F a | 0.7832 | 0.8806 | 0.3054 | 0.0119 | 0.0382 | 0.1398 | 0.0633 | 5.00 |
| F a | 0.8784 | 0.1350 | 0.7323 | 0.0108 | 0.0212 | 0.0337 | 0.0219 | 1.73 |
| F a | 0.0757 | 0.5797 | 0.6644 | 0.0152 | 0.0275 | 0.0689 | 0.0372 | 2.93 |
| F a | 0.5979 | 0.5981 | 0.4961 | 0.0147 | 0.0474 | 0.0543 | 0.0388 | 3.06 |
| F a | 0.5990 | 0.9566 | 0.5956 | 0.0113 | 0.0139 | 0.0645 | 0.0299 | 2.36 |
| F a | 0.5830 | 0.1221 | 0.3547 | 0.0122 | 0.0146 | 0.0781 | 0.0350 | 2.76 |
| F a | 0.8273 | 0.4357 | 0.8315 | 0.0102 | 0.0198 | 0.0403 | 0.0234 | 1.85 |
| F a | 0.5135 | 0.8220 | 0.0798 | 0.0146 | 0.0299 | 0.0425 | 0.0290 | 2.29 |
| F a | 0.1182 | 0.0942 | 0.0008 | 0.0110 | 0.0277 | 0.0337 | 0.0241 | 1.91 |
| F a | 0.1040 | 0.0992 | 0.4887 | 0.0111 | 0.0231 | 0.0340 | 0.0227 | 1.79 |
| F a | 0.2865 | 0.0049 | 0.2409 | 0.0111 | 0.0270 | 0.0332 | 0.0238 | 1.88 |
| F a | 0.9222 | 0.1825 | 0.2352 | 0.0118 | 0.0232 | 0.0338 | 0.0229 | 1.81 |
| F a | 0.0174 | 0.7867 | 0.9384 | 0.0182 | 0.0338 | 0.0711 | 0.0410 | 3.24 |
| F a | 0.1522 | 0.3500 | 0.8397 | 0.0124 | 0.0260 | 0.0387 | 0.0257 | 2.03 |
| F a | 0.2831 | 0.7632 | 0.4731 | 0.0163 | 0.0334 | 0.0828 | 0.0442 | 3.49 |
| F a | 0.4155 | 0.2416 | 0.5925 | 0.0162 | 0.0389 | 0.0787 | 0.0446 | 3.52 |
| F a | 0.6790 | 0.7144 | 0.8159 | 0.0120 | 0.0288 | 0.0410 | 0.0273 | 2.15 |
| F a | 0.6850 | 0.3198 | 0.0923 | 0.0135 | 0.0222 | 0.0353 | 0.0237 | 1.87 |
| F a | 0.0273 | 0.4515 | 0.1192 | 0.0115 | 0.0287 | 0.0691 | 0.0364 | 2.88 |
| F a | 0.9482 | 0.6113 | 0.3699 | 0.0143 | 0.0250 | 0.0536 | 0.0310 | 2.45 |
| Ge a | 0.3001 | 0.4886 | 0.7137 | 0.0112 | 0.0151 | 0.0221 | 0.0161 | 1.27 |
| Ge a | 0.1408 | 0.5244 | 0.3150 | 0.0124 | 0.0200 | 0.0347 | 0.0224 | 1.77 |
| Ge a | 0.4546 | 0.3159 | 0.0772 | 0.0105 | 0.0242 | 0.0423 | 0.0257 | 2.03 |
| Ge a | 0.7392 | 0.7669 | 0.0476 | 0.0116 | 0.0168 | 0.0212 | 0.0165 | 1.30 |
| Np a | 0.8174 | 0.6028 | 0.6161 | 0.0070 | 0.0108 | 0.0125 | 0.0101 | 0.80 |
| Np a | 0.2635 | 0.8805 | 0.9994 | 0.0096 | 0.0107 | 0.0134 | 0.0112 | 0.89 |
| Np a | 0.9165 | 0.2421 | 0.9675 | 0.0073 | 0.0087 | 0.0106 | 0.0089 | 0.70 |
| Np a | 0.8234 | 0.0818 | 0.4613 | 0.0071 | 0.0079 | 0.0090 | 0.0080 | 0.63 |
| Np a | 0.3534 | 0.0104 | 0.5015 | 0.0089 | 0.0100 | 0.0154 | 0.0114 | 0.90 |

| T (K) | Mean U of F | Mean U of Ge | Mean U of Np |
| --- | --- | --- | --- |
| 0 | 0.0060 | 0.0025 | 0.0010 |
| 100 | 0.0123 | 0.0072 | 0.0034 |
| 200 | 0.0221 | 0.0136 | 0.0067 |
| 300 | 0.0323 | 0.0202 | 0.0099 |
| 400 | 0.0426 | 0.0268 | 0.0132 |
| 600 | 0.0635 | 0.0401 | 0.0198 |
| 900 | 0.0949 | 0.0600 | 0.0296 |

### The strongest X-ray line, worked through

For 2 0 0, d = 4.1012 Å, so 2θ = 21.65° and sin θ/λ = 0.1219 per Å. Each element's sum is over its atoms in the calculated cell of 37, and holds their phases and thermal factors.

| Element | f (electrons) | Sum, real part | Imaginary part |
| --- | --- | --- | --- |
| F | 8.00 | 0.225 | 0.133 |
| Ge | 28.66 | −1.124 | −0.034 |
| Np | 85.18 | −1.998 | −3.504 |

Adding f times each sum gives |F| = 359.5 electrons. The line's strength is |F|² times the number of equivalent reflections, 2, times the Lorentz and polarisation factor (1 + cos²2θ)/(sin²θ·cos θ) = 53.8. Neutrons have the same form without the factor 1 + cos²2θ.

### Lines

From 2θ = 3.1° to 70°, 450 distinct reflections reach 1% of the strongest for X-rays or for neutrons. These are the 150 strongest. Reflections that overlap are listed apart.

| h k l | d (Å) | 2θ (°) | Equivalents | X-ray F (electrons) | X-ray strength (strongest = 100) | Neutron F (fm) | Neutron strength (strongest = 100) |
| --- | --- | --- | --- | --- | --- | --- | --- |
| 0 0 1 | 8.4947 | 10.41 | 2 | 55.5 | 10.6 | 13.5 | 20.1 |
| 0 1 0 | 8.4610 | 10.45 | 2 | 118.1 | 47.8 | 14.2 | 22.0 |
| 1 0 0 | 8.2024 | 10.78 | 2 | 89.9 | 26.0 | 15.5 | 24.7 |
| 1 −1 0 | 6.3115 | 14.02 | 2 | 127.8 | 30.8 | 21.7 | 28.9 |
| 1 0 −1 | 6.0279 | 14.68 | 2 | 109.9 | 20.8 | 9.5 | 5.1 |
| 0 1 1 | 5.9139 | 14.97 | 2 | 113.5 | 21.3 | 23.3 | 29.3 |
| 1 1 0 | 5.5419 | 15.98 | 2 | 118.8 | 20.4 | 5.1 | 1.2 |
| 1 −1 1 | 5.0382 | 17.59 | 2 | 91.4 | 9.9 | 25.1 | 24.6 |
| 1 1 1 | 4.5462 | 19.51 | 2 | 215.9 | 44.7 | 23.0 | 16.9 |
| 0 0 2 | 4.2473 | 20.90 | 2 | 342.8 | 97.9 | 50.1 | 70.4 |
| 0 2 0 | 4.2305 | 20.98 | 2 | 107.6 | 9.6 | 13.6 | 5.1 |
| 2 0 0 | 4.1012 | 21.65 | 2 | 359.5 | 100.0 | 46.6 | 56.8 |
| 1 −2 0 | 3.9752 | 22.35 | 2 | 250.0 | 45.3 | 9.6 | 2.3 |
| 2 −1 0 | 3.8935 | 22.82 | 2 | 327.0 | 74.1 | 64.9 | 99.6 |
| 0 1 −2 | 3.8385 | 23.15 | 2 | 211.0 | 30.0 | 35.0 | 28.2 |
| 0 2 −1 | 3.8291 | 23.21 | 2 | 383.2 | 98.3 | 52.6 | 63.3 |
| 2 0 −1 | 3.7553 | 23.67 | 2 | 163.5 | 17.2 | 28.9 | 18.4 |
| 0 1 2 | 3.7547 | 23.68 | 2 | 334.1 | 71.7 | 44.7 | 44.0 |
| 0 2 1 | 3.7460 | 23.73 | 2 | 360.5 | 83.0 | 67.6 | 100.0 |
| 1 0 2 | 3.7089 | 23.97 | 2 | 85.7 | 4.6 | 25.7 | 14.2 |
| 2 0 1 | 3.6343 | 24.47 | 2 | 131.8 | 10.4 | 23.3 | 11.2 |
| 1 −2 1 | 3.6083 | 24.65 | 2 | 160.3 | 15.2 | 34.3 | 23.9 |
| −2 1 1 | 3.5762 | 24.88 | 2 | 173.7 | 17.5 | 33.3 | 22.2 |
| 1 2 0 | 3.5761 | 24.88 | 2 | 253.6 | 37.2 | 45.8 | 42.0 |
| −1 1 2 | 3.5429 | 25.12 | 2 | 67.6 | 2.6 | 24.8 | 12.1 |
| 1 −1 2 | 3.5049 | 25.39 | 2 | 268.0 | 39.8 | 26.7 | 13.7 |
| 2 −1 1 | 3.5038 | 25.40 | 2 | 133.8 | 9.9 | 25.5 | 12.5 |
| 1 1 −2 | 3.4490 | 25.81 | 2 | 310.5 | 51.6 | 41.2 | 31.7 |
| 2 1 −1 | 3.3046 | 26.96 | 2 | 283.9 | 39.4 | 53.3 | 48.8 |
| 2 1 1 | 3.1960 | 27.89 | 2 | 200.4 | 18.2 | 14.7 | 3.5 |
| 2 −2 0 | 3.1558 | 28.26 | 2 | 207.2 | 19.0 | 18.3 | 5.3 |
| 0 2 −2 | 3.0395 | 29.36 | 2 | 27.8 | 0.3 | 33.3 | 16.2 |
| 2 0 −2 | 3.0139 | 29.62 | 2 | 201.0 | 16.2 | 19.9 | 5.7 |
| −2 1 2 | 2.9095 | 30.70 | 2 | 342.9 | 43.5 | 17.3 | 4.0 |
| −1 2 2 | 2.8943 | 30.87 | 2 | 234.9 | 20.2 | 31.1 | 12.8 |
| 2 0 2 | 2.8906 | 30.91 | 2 | 246.0 | 22.1 | 20.2 | 5.4 |
| 2 −1 2 | 2.8322 | 31.56 | 2 | 252.8 | 22.3 | 17.6 | 3.9 |
| 1 2 −2 | 2.7933 | 32.02 | 2 | 64.6 | 1.4 | 27.0 | 9.1 |
| 2 2 −1 | 2.6710 | 33.52 | 2 | 285.6 | 25.0 | 17.6 | 3.5 |
| 0 3 1 | 2.6549 | 33.73 | 2 | 231.3 | 16.2 | 15.7 | 2.8 |
| −3 1 1 | 2.6031 | 34.43 | 2 | 78.2 | 1.8 | 41.4 | 18.6 |
| 2 2 1 | 2.5991 | 34.48 | 2 | 294.9 | 25.0 | 11.9 | 1.5 |
| 1 1 −3 | 2.5701 | 34.88 | 2 | 114.4 | 3.7 | 49.1 | 25.4 |
| −2 2 2 | 2.5473 | 35.20 | 2 | 72.8 | 1.5 | 33.5 | 11.7 |
| 3 1 0 | 2.5085 | 35.77 | 2 | 128.5 | 4.4 | 42.9 | 18.6 |
| 1 1 3 | 2.4755 | 36.26 | 2 | 135.6 | 4.7 | 35.6 | 12.5 |
| 3 −2 0 | 2.4450 | 36.73 | 2 | 220.5 | 12.2 | 11.6 | 1.3 |
| −2 3 1 | 2.3799 | 37.77 | 2 | 216.2 | 11.0 | 5.8 | 0.3 |
| 2 −3 1 | 2.3785 | 37.79 | 2 | 188.5 | 8.4 | 32.2 | 9.5 |
| 1 −3 2 | 2.3400 | 38.44 | 2 | 126.3 | 3.6 | 39.5 | 13.8 |
| 3 −2 1 | 2.3363 | 38.50 | 2 | 138.3 | 4.3 | 38.7 | 13.2 |
| 0 3 2 | 2.3203 | 38.78 | 2 | 142.0 | 4.5 | 42.3 | 15.6 |
| −3 1 2 | 2.3167 | 38.84 | 2 | 77.6 | 1.3 | 47.1 | 19.3 |
| −1 3 2 | 2.3124 | 38.92 | 2 | 142.2 | 4.5 | 37.9 | 12.5 |
| 1 2 −3 | 2.2661 | 39.74 | 2 | 86.6 | 1.6 | 38.5 | 12.3 |
| 2 1 −3 | 2.2582 | 39.89 | 2 | 283.3 | 16.8 | 43.7 | 15.8 |
| 3 −1 2 | 2.2493 | 40.05 | 2 | 199.0 | 8.2 | 79.0 | 51.3 |
| 2 3 0 | 2.1951 | 41.09 | 2 | 97.8 | 1.9 | 39.6 | 12.3 |
| 1 2 3 | 2.1764 | 41.46 | 2 | 143.5 | 3.9 | 69.6 | 37.4 |
| 2 3 −1 | 2.1482 | 42.03 | 2 | 143.5 | 3.8 | 65.6 | 32.5 |
| 0 0 4 | 2.1237 | 42.53 | 2 | 186.7 | 6.3 | 37.7 | 10.5 |
| −2 2 3 | 2.1198 | 42.62 | 2 | 79.1 | 1.1 | 45.6 | 15.3 |
| 3 1 2 | 2.1172 | 42.67 | 2 | 34.7 | 0.2 | 46.2 | 15.7 |
| 3 −3 0 | 2.1038 | 42.96 | 2 | 198.5 | 7.0 | 51.3 | 19.1 |
| 3 −2 2 | 2.0996 | 43.05 | 2 | 246.1 | 10.7 | 71.6 | 37.1 |
| 3 2 1 | 2.0806 | 43.46 | 2 | 129.9 | 2.9 | 42.4 | 12.8 |
| 1 0 −4 | 2.0771 | 43.54 | 2 | 219.3 | 8.3 | 51.5 | 18.8 |
| 0 1 −4 | 2.0733 | 43.62 | 2 | 209.3 | 7.5 | 63.7 | 28.7 |
| 0 4 −1 | 2.0659 | 43.78 | 2 | 151.4 | 3.9 | 37.6 | 9.9 |
| 1 −4 1 | 2.0609 | 43.90 | 2 | 272.5 | 12.5 | 39.4 | 10.9 |
| 4 −1 0 | 2.0547 | 44.04 | 2 | 220.8 | 8.2 | 63.5 | 28.0 |
| 0 1 4 | 2.0465 | 44.22 | 2 | 338.4 | 19.0 | 76.0 | 39.9 |
| −1 4 1 | 2.0448 | 44.26 | 2 | 343.1 | 19.5 | 102.2 | 72.0 |
| 3 −3 1 | 2.0366 | 44.45 | 2 | 98.4 | 1.6 | 38.6 | 10.2 |
| 2 2 −3 | 2.0279 | 44.65 | 2 | 257.8 | 10.8 | 56.9 | 22.0 |
| 0 3 −3 | 2.0263 | 44.69 | 2 | 218.3 | 7.7 | 48.0 | 15.6 |
| 1 1 −4 | 2.0144 | 44.96 | 2 | 303.9 | 14.8 | 105.7 | 75.0 |
| 4 0 −1 | 2.0126 | 45.01 | 2 | 268.0 | 11.5 | 71.4 | 34.2 |
| 1 −3 3 | 1.9967 | 45.39 | 2 | 220.2 | 7.6 | 37.0 | 9.0 |
| 4 −1 1 | 1.9812 | 45.76 | 2 | 144.4 | 3.2 | 51.6 | 17.3 |
| 4 0 1 | 1.9746 | 45.92 | 2 | 322.1 | 15.8 | 85.9 | 47.7 |
| 3 2 −2 | 1.9719 | 45.99 | 2 | 165.5 | 4.2 | 68.6 | 30.3 |
| 0 3 3 | 1.9713 | 46.00 | 2 | 409.4 | 25.4 | 99.4 | 63.7 |
| 1 1 4 | 1.9531 | 46.46 | 2 | 153.1 | 3.5 | 40.9 | 10.6 |
| 1 4 −1 | 1.9504 | 46.52 | 2 | 367.4 | 20.0 | 112.2 | 79.6 |
| 4 −2 0 | 1.9468 | 46.62 | 2 | 358.2 | 18.9 | 108.3 | 73.9 |
| 1 3 −3 | 1.9389 | 46.82 | 2 | 374.9 | 20.5 | 96.3 | 57.9 |
| 2 2 3 | 1.9362 | 46.89 | 2 | 235.7 | 8.1 | 61.2 | 23.4 |
| −2 4 1 | 1.9330 | 46.97 | 2 | 187.2 | 5.1 | 38.3 | 9.1 |
| 3 −1 3 | 1.9253 | 47.17 | 2 | 241.4 | 8.4 | 72.7 | 32.7 |
| 3 1 −3 | 1.9225 | 47.24 | 2 | 116.5 | 1.9 | 41.3 | 10.5 |
| 1 4 1 | 1.9195 | 47.32 | 2 | 364.3 | 18.9 | 90.2 | 49.9 |
| 2 3 2 | 1.9161 | 47.41 | 2 | 165.6 | 3.9 | 39.7 | 9.7 |
| −4 2 1 | 1.9088 | 47.60 | 2 | 130.6 | 2.4 | 42.8 | 11.1 |
| 4 1 −1 | 1.9070 | 47.65 | 2 | 317.6 | 14.1 | 76.8 | 35.8 |
| 1 −4 2 | 1.9064 | 47.66 | 2 | 195.8 | 5.4 | 75.3 | 34.4 |
| −3 3 2 | 1.8940 | 48.00 | 2 | 265.6 | 9.7 | 53.5 | 17.1 |
| −2 1 4 | 1.8859 | 48.21 | 2 | 343.8 | 16.1 | 74.1 | 32.7 |
| 1 −2 4 | 1.8775 | 48.44 | 2 | 287.8 | 11.2 | 80.2 | 37.9 |
| 0 2 4 | 1.8774 | 48.45 | 2 | 138.1 | 2.6 | 53.9 | 17.2 |
| 3 −3 2 | 1.8766 | 48.47 | 2 | 272.4 | 10.0 | 47.2 | 13.1 |
| −4 1 2 | 1.8757 | 48.49 | 2 | 342.8 | 15.8 | 80.8 | 38.5 |
| 0 4 2 | 1.8730 | 48.57 | 2 | 65.0 | 0.6 | 61.0 | 21.8 |
| −2 3 3 | 1.8659 | 48.76 | 2 | 289.4 | 11.1 | 60.4 | 21.3 |
| 2 0 4 | 1.8545 | 49.09 | 2 | 221.3 | 6.4 | 67.7 | 26.5 |
| 2 −1 4 | 1.8436 | 49.40 | 2 | 236.9 | 7.2 | 54.1 | 16.7 |
| 3 3 −1 | 1.8227 | 50.00 | 2 | 263.6 | 8.7 | 45.2 | 11.4 |
| 1 2 4 | 1.7936 | 50.87 | 2 | 137.5 | 2.3 | 44.2 | 10.6 |
| 3 −4 0 | 1.7888 | 51.02 | 2 | 285.0 | 9.7 | 87.8 | 41.7 |
| −2 2 4 | 1.7715 | 51.55 | 2 | 252.3 | 7.5 | 64.6 | 22.2 |
| 3 2 −3 | 1.7641 | 51.78 | 2 | 188.4 | 4.1 | 61.3 | 19.9 |
| −4 3 1 | 1.7404 | 52.54 | 2 | 176.8 | 3.5 | 53.9 | 15.0 |
| 1 −4 3 | 1.7085 | 53.60 | 2 | 201.7 | 4.4 | 43.1 | 9.3 |
| 4 2 1 | 1.7057 | 53.69 | 2 | 256.3 | 7.0 | 46.7 | 10.8 |
| 2 3 3 | 1.6992 | 53.92 | 2 | 276.7 | 8.1 | 53.1 | 14.0 |
| 1 −5 1 | 1.6744 | 54.78 | 2 | 223.7 | 5.1 | 48.5 | 11.3 |
| 2 4 −2 | 1.6730 | 54.83 | 2 | 248.4 | 6.3 | 52.2 | 13.1 |
| 3 3 2 | 1.6660 | 55.08 | 2 | 233.9 | 5.5 | 69.4 | 23.0 |
| −1 5 1 | 1.6622 | 55.22 | 2 | 228.7 | 5.2 | 46.6 | 10.3 |
| 2 2 4 | 1.6491 | 55.69 | 2 | 124.4 | 1.5 | 49.3 | 11.4 |
| 3 −1 4 | 1.6448 | 55.85 | 2 | 214.2 | 4.5 | 62.1 | 18.0 |
| 4 1 −3 | 1.6336 | 56.27 | 2 | 303.6 | 8.8 | 46.9 | 10.1 |
| 5 0 −1 | 1.6234 | 56.65 | 2 | 219.0 | 4.5 | 61.3 | 17.2 |
| −3 2 4 | 1.6207 | 56.76 | 2 | 71.4 | 0.5 | 44.5 | 9.0 |
| 4 2 2 | 1.5980 | 57.64 | 2 | 125.7 | 1.4 | 62.5 | 17.4 |
| 3 −2 4 | 1.5865 | 58.09 | 2 | 242.8 | 5.3 | 75.6 | 25.1 |
| −1 5 2 | 1.5692 | 58.80 | 2 | 162.3 | 2.3 | 49.8 | 10.7 |
| 4 1 3 | 1.5653 | 58.96 | 2 | 296.0 | 7.6 | 54.7 | 12.9 |
| 1 2 −5 | 1.5598 | 59.19 | 2 | 206.0 | 3.6 | 53.0 | 12.0 |
| −1 2 5 | 1.5591 | 59.22 | 2 | 230.4 | 4.5 | 58.4 | 14.6 |
| 2 1 −5 | 1.5589 | 59.23 | 2 | 251.8 | 5.4 | 48.3 | 10.0 |
| −3 5 1 | 1.5056 | 61.54 | 2 | 268.5 | 5.7 | 81.3 | 26.6 |
| 2 5 0 | 1.4975 | 61.92 | 2 | 191.1 | 2.8 | 56.2 | 12.6 |
| 3 −3 4 | 1.4860 | 62.45 | 2 | 293.6 | 6.5 | 58.3 | 13.4 |
| 0 3 −5 | 1.4733 | 63.05 | 2 | 201.4 | 3.0 | 49.1 | 9.4 |
| 1 −5 3 | 1.4708 | 63.17 | 2 | 239.1 | 4.2 | 50.9 | 10.0 |
| −4 2 4 | 1.4548 | 63.94 | 2 | 269.9 | 5.3 | 63.8 | 15.5 |
| 4 −1 4 | 1.4514 | 64.11 | 2 | 231.3 | 3.8 | 53.0 | 10.7 |
| 4 3 2 | 1.4466 | 64.35 | 2 | 214.0 | 3.3 | 61.1 | 14.1 |
| −1 5 3 | 1.4463 | 64.36 | 2 | 277.1 | 5.5 | 52.3 | 10.3 |
| 3 0 5 | 1.4167 | 65.87 | 2 | 257.8 | 4.5 | 57.9 | 12.2 |
| 5 2 −2 | 1.4070 | 66.39 | 2 | 194.2 | 2.5 | 53.4 | 10.3 |
| 1 0 −6 | 1.4050 | 66.49 | 2 | 260.9 | 4.5 | 52.4 | 9.9 |
| 5 −1 3 | 1.4040 | 66.55 | 2 | 275.4 | 5.0 | 54.4 | 10.7 |
| −2 3 5 | 1.4020 | 66.65 | 2 | 148.2 | 1.4 | 59.2 | 12.6 |
| −3 4 4 | 1.3709 | 68.37 | 2 | 120.4 | 0.9 | 65.7 | 15.0 |
| −6 1 1 | 1.3683 | 68.52 | 2 | 189.0 | 2.2 | 51.1 | 9.0 |
| 1 6 0 | 1.3607 | 68.96 | 2 | 298.1 | 5.5 | 51.8 | 9.2 |
| 0 6 −2 | 1.3495 | 69.61 | 2 | 178.0 | 1.9 | 51.6 | 9.0 |
| 4 3 3 | 1.3432 | 69.99 | 2 | 186.7 | 2.1 | 74.5 | 18.7 |

## Limits

As a test, six supercells were drawn from the harmonic phonons' own distribution of displacements, with zero-point motion. This is the rms force that the harmonic constants miss in them, as a share of the whole, at the first of 100, 300 and 600 K where it passes 40%. A large share need not shift an element's mean frequency much.

| T (K) | All atoms of ordering F3-1 | F | Ge | Np |
| --- | --- | --- | --- | --- |
| 300 | 53% | 52% | 69% | 40% |

| T (K) | All atoms of ordering F3-2 | F | Ge | Np |
| --- | --- | --- | --- | --- |
| 300 | 47% | 48% | 50% | 43% |

Texture, absorption, anomalous scattering and diffuse scattering are left out. The peaks' angles have no error bar, since PET-OMat's relaxed structure is too far from DFT's for their lines to be compared. No thermal expansion could be calculated for ordering F3-1, so its cell is the static one, and a warm sample's lines would shift. Each ordering is periodic, so lines that come only from its order would be weaker, broader or absent in a disordered sample. The neutron pattern is the nuclei's alone, with no magnetic lines. For these phonons DFT's structure of ordering F3-1 was relaxed afresh in PET-OMat, which changed it by 10.1% in volume and up to 0.69 Å in an atom's place. Only the thermal motion and expansion come from the result, which can differ from the search's structure too. For these phonons DFT's structure of ordering F3-2 was relaxed afresh in PET-OMat, which changed it by 8.8% in volume and up to 0.64 Å in an atom's place. Only the thermal motion and expansion come from the result, which can differ from the search's structure too. In ordering F3-1 53% of the rms force at 300 K isn't harmonic, so its values at that temperature and above are rough. In ordering F3-2 47% of the rms force at 300 K isn't harmonic, so its values at that temperature and above are rough. No separate long-range electric term is added to the phonons, so the splitting of longitudinal from transverse optical modes is missing at Γ and rough near it.


Relaxed in PET-OMat, ordering F3-2 of S4 has the same structure as S11, with no atom over 0.03 Å from its counterpart. So the
  thermal motion and expansion here are that one structure's, and can't tell those polymorphs apart.